# Inelastic neutron scattering: Cs15Na3Nb2V2AsPO24, polymorph S236

The nominal charges in Cs15Na3Nb2V2AsPO24 are Cs +1, Na +1, Nb +5, V +5, As +5, P +5 and O -2.

The phonons here are calculated in the learned interatomic potential that was used for the structure search.

A neutron that creates a phonon loses that phonon's energy, so the scattering at each momentum transfer Q maps the spectrum. For one mode of angular frequency ω and eigenvector e, the strength is |Σ b·exp(−Q·U·Q/2)·(Q·e)/√m|²·(n + 1)·ħ/(2ω). Σ runs over the primitive cell's N atoms, b is the natural element's coherent scattering length in pymatgen's table, U the atom's mean square displacement, m its mass and n the mode's occupation. The dynamical matrix is taken at Q with the atoms' positions in its phases, so e already holds the phase factor through which the atoms interfere. S(Q, E) is the sum of the strengths in an energy bin, averaged over the directions of Q, and divided by N and by the bin's width. Modes under 0.1 THz are left out.

## Polymorph S236

The phonons are the learned potential's, from a supercell of 2016 atoms. In each of 40 shells of Q, 0.25 1/Å thick, 100 vectors were drawn at random. The table gives S(Q, E) in thousandths of fm² per meV and atom, averaged over ranges of Q in 1/Å. Empty rows are skipped. Below the optical modes the scattering comes from few of the vectors, and is the least sure. Warming fills the low modes, but its thermal factor also weakens every one-phonon line, so the warm spectrum can lie under the cold one at high energies.

| Energy (meV) | 20 K, Q 0 to 2 | 20 K, Q 2 to 4 | 20 K, Q 4 to 6 | 20 K, Q 6 to 8 | 20 K, Q 8 to 10 | 300 K, Q 2 to 10 |
| --- | --- | --- | --- | --- | --- | --- |
| 0.0 to 2.6 | 0.8 | 13.1 | 41.4 | 62.7 | 91.3 | 212.6 |
| 2.6 to 5.2 | 5.5 | 59.2 | 160.5 | 268.3 | 401.3 | 485.4 |
| 5.2 to 7.8 | 7.0 | 59.1 | 160.1 | 269.9 | 387.9 | 337.8 |
| 7.8 to 10.4 | 4.5 | 38.6 | 103.4 | 179.5 | 246.0 | 176.8 |
| 10.4 to 13.0 | 5.8 | 45.7 | 114.1 | 193.8 | 267.0 | 157.5 |
| 13.0 to 15.7 | 5.0 | 40.8 | 106.4 | 171.7 | 245.7 | 128.8 |
| 15.7 to 18.3 | 4.7 | 37.7 | 96.1 | 157.4 | 219.8 | 105.9 |
| 18.3 to 20.9 | 3.5 | 29.0 | 75.8 | 124.1 | 174.5 | 78.1 |
| 20.9 to 23.5 | 0.6 | 4.3 | 11.5 | 18.6 | 24.9 | 11.4 |
| 23.5 to 26.1 | 0.5 | 2.2 | 6.4 | 10.2 | 15.3 | 5.6 |
| 26.1 to 28.7 | 0.9 | 5.1 | 13.0 | 23.7 | 33.4 | 12.6 |
| 28.7 to 31.3 | 0.6 | 3.8 | 9.6 | 16.7 | 22.4 | 8.6 |
| 31.3 to 33.9 | 0.1 | 0.8 | 1.5 | 3.2 | 4.6 | 1.7 |
| 33.9 to 36.5 | 1.2 | 8.1 | 17.8 | 32.1 | 40.1 | 11.2 |
| 36.5 to 39.1 | 1.7 | 10.8 | 26.0 | 43.2 | 58.3 | 15.9 |
| 39.1 to 41.8 | 3.4 | 19.4 | 48.1 | 80.9 | 109.5 | 29.8 |
| 41.8 to 44.4 | 0.9 | 4.2 | 10.7 | 17.5 | 24.6 | 7.2 |
| 44.4 to 47.0 | 1.2 | 6.1 | 14.2 | 25.6 | 37.0 | 10.7 |
| 47.0 to 49.6 | 1.3 | 7.4 | 17.8 | 29.4 | 40.3 | 10.5 |
| 49.6 to 52.2 | 0.6 | 3.4 | 9.3 | 15.9 | 22.0 | 5.7 |
| 67.9 to 70.5 | 0.3 | 2.0 | 6.7 | 10.1 | 16.1 | 3.6 |
| 70.5 to 73.1 | 0.2 | 0.9 | 3.2 | 4.7 | 8.1 | 1.8 |
| 88.7 to 91.3 | 0.2 | 1.9 | 5.1 | 8.5 | 13.2 | 3.4 |
| 91.3 to 93.9 | 0.4 | 3.1 | 7.9 | 13.2 | 20.3 | 5.3 |
| 93.9 to 96.6 | 0.1 | 0.8 | 2.0 | 3.4 | 5.5 | 1.3 |
| 96.6 to 99.2 | 0.3 | 2.2 | 5.4 | 9.3 | 12.6 | 3.5 |
| 99.2 to 101.8 | 0.8 | 4.5 | 10.7 | 19.7 | 28.0 | 7.5 |
| 101.8 to 104.4 | 1.0 | 4.6 | 10.9 | 19.3 | 27.6 | 7.4 |
| 104.4 to 107.0 | 0.1 | 0.8 | 1.9 | 3.6 | 4.5 | 1.2 |
| 112.2 to 114.8 | 0.3 | 0.7 | 2.1 | 4.1 | 5.5 | 1.3 |
| 114.8 to 117.4 | 0.0 | 0.0 | 0.0 | 0.1 | 0.1 | 0.0 |
| 122.7 to 125.3 | 0.1 | 0.9 | 1.2 | 3.3 | 3.4 | 1.1 |
| 125.3 to 127.9 | 0.1 | 1.7 | 2.3 | 6.1 | 6.4 | 1.9 |
| 127.9 to 130.5 | 0.0 | 0.0 | 0.0 | 0.1 | 0.0 | 0.0 |

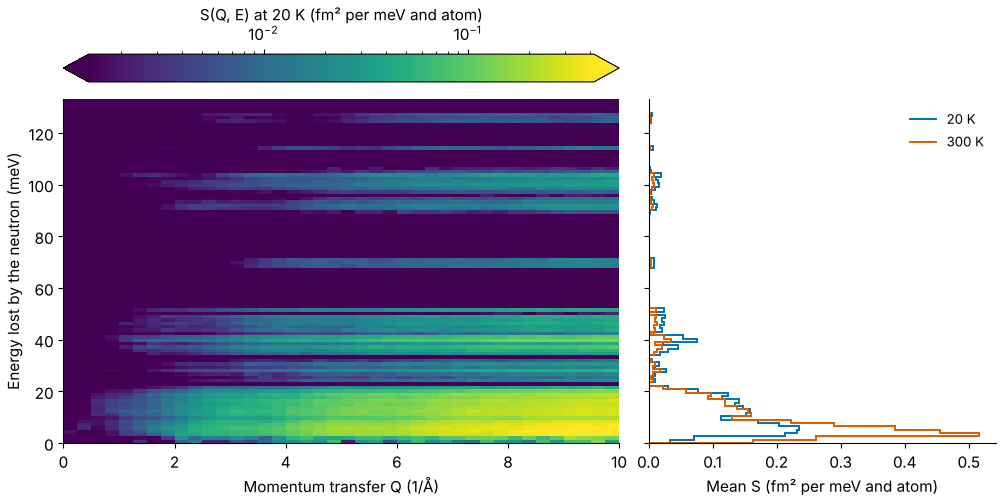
The coherent one-phonon scattering by a powder of S236 at 20 K (left, on a logarithmic scale), and its mean over Q from 2 to 10 1/Å at two temperatures (right). The speckle comes from sampling 100 vectors in each shell of Q.

These are the peaks of the mean spectrum at 20 K. A peak is a bin, 1.30 meV wide, that stands over three combined standard errors above the dip between it and any higher one. The search starts after the first bin that lies wholly above 0.1 THz, and at most the ten highest are listed.

| Energy (meV) | THz | S (fm² per meV and atom) | Standard error of S over ten batches of directions |
| --- | --- | --- | --- |
| 5.9 | 1.42 | 0.2345 | ±0.0018 |
| 12.4 | 3.00 | 0.1578 | ±0.0022 |
| 18.9 | 4.57 | 0.1245 | ±0.0015 |
| 28.1 | 6.78 | 0.0277 | ±0.0004 |
| 37.2 | 8.99 | 0.0460 | ±0.0004 |
| 39.8 | 9.62 | 0.0753 | ±0.0006 |
| 43.7 | 10.57 | 0.0203 | ±0.0005 |
| 46.3 | 11.20 | 0.0242 | ±0.0005 |
| 48.9 | 11.83 | 0.0262 | ±0.0003 |
| 51.5 | 12.46 | 0.0242 | ±0.0004 |

## Limits

As a test, six supercells were drawn from the harmonic phonons' own distribution of displacements, with zero-point motion. This is the rms force that the harmonic constants miss in them, as a share of the whole, at the first of 100, 300 and 600 K where it passes 40%. The test's supercell is smaller than the phonons', and has harmonic constants of its own. A large share need not shift an element's mean frequency much.

| T (K) | All atoms of S236 | O | Na | P | V | As | Nb | Cs |
| --- | --- | --- | --- | --- | --- | --- | --- | --- |
| 300 | 42% | 50% | 50% | 27% | 21% | 28% | 27% | 46% |

The bars cover the sampling alone. Incoherent scattering, absorption, scattering by several phonons and the modes' widths are left out, as is which Q and E an instrument can reach. With the force constants interpolated between the supercell's own wave vectors, S236 has imaginary modes down to 0.05i THz, which are left out of any sum that meets them. They may be artefacts of that interpolation. In S236 42% of the rms force at 300 K isn't harmonic, so its values at that temperature and above are rough. No separate long-range electric term is added to the phonons, so the splitting of longitudinal from transverse optical modes is missing at Γ and rough near it.
